# The statistical mechanics of SmMgScInF11

The nominal charges in SmMgScInF11 are Sm +3, Mg +2, Sc +3, In +3 and F -1. This works out the orderings within each of its polymorphs, which polymorph is lowest at each temperature, and whether it would split into other compounds. These energies come from a learned interatomic potential, not from DFT, and are for static structures at zero pressure. Heights are in meV per atom above the lowest state that the search found. A structure is given by its space group, its conventional cell in Å and degrees, and one atom of each site, with its Wyckoff position and fractional coordinates. Wave vectors and meshes refer to the primitive cell that was calculated, which isn't always the one printed. An atom's neighbours are those within 1.2 times the distance of its nearest, with each distance scaled by the two atoms' covalent radii, and any within the sum of those radii.

## Exchanges

The energy in eV to exchange two atoms and relax, from the cheapest to the dearest exchange tried:
In S1, in a cell of 60 atoms: Mg with Sc, 0.55 to 1.01; Mg with In, 0.59 to 1.94; Mg with Sm, 1.05 to 1.30; Sc with In, 0.04; Sc with Sm, 0.97 to 1.21; In with Sm, 0.52 to 0.66.
In S19, in a cell of 45 atoms: Mg with Sc, 0.55 to 1.16; Mg with In, 0.42 to 1.15; Mg with Sm, 0.67 to 1.99; Sc with In, -0.01 to 0.03; Sc with Sm, 0.54 to 1.03; In with Sm, 0.49 to 0.74.
In S62, in a cell of 60 atoms: Mg with Sc, 1.14 to 1.26; Mg with In, 0.82 to 1.06; Mg with Sm, 1.42 to 1.44; Sc with In, 0.02 to 0.03; Sc with Sm, 0.92 to 1.01; In with Sm, 0.81 to 0.89.

## Framework F1

Framework F1 was taken from state S1. In its cell of 60 atoms, Mg, Sc, In and Sm share sites, which gives 63063000 arrangements. With the shared sites taken as alike it has space group C2/c, and 4 symmetry operations map the cell on itself. 2957 distinct ones were relaxed. A lattice cluster expansion proposed most of them, by importance sampling, but every energy is the potential's own. In 32 the atoms left the framework as they relaxed.

At 300 K, kT = 0.02585 eV. For F1, the 10 largest terms g exp(−ΔE/kT), with ΔE in eV for the cell of 60 atoms above its lowest ordering, and g the number of arrangements that an ordering stands for:
1 × exp(−0.0000/0.02585) = 1
4 × exp(−0.0371/0.02585) = 0.9531
4 × exp(−0.0410/0.02585) = 0.8196
4 × exp(−0.0427/0.02585) = 0.7663
4 × exp(−0.0430/0.02585) = 0.7592
4 × exp(−0.0691/0.02585) = 0.2766
4 × exp(−0.0715/0.02585) = 0.2515
5.406e+04 × exp(−0.3221/0.02585) = 0.21
4 × exp(−0.0826/0.02585) = 0.1641
4 × exp(−0.0826/0.02585) = 0.1641
The other 2947 orderings add 0.8751.
Z = 6.24, so F = −kT ln Z = -0.0473 eV for the cell, or -0.79 meV/atom. The mean ΔE is 0.0553 eV, so S = ln Z + ⟨ΔE⟩/kT = 1.831 + 2.138 = 3.969 k for the cell, against ln 63063000 = 17.960 k for a random arrangement.

At 900 K, kT = 0.07756 eV. For F1, the 10 largest terms g exp(−ΔE/kT), with ΔE in eV for the cell of 60 atoms above its lowest ordering, and g the number of arrangements that an ordering stands for:
5.406e+04 × exp(−0.3221/0.07756) = 849.8
1.956e+04 × exp(−0.6178/0.07756) = 6.787
2659 × exp(−0.4644/0.07756) = 6.672
4 × exp(−0.0371/0.07756) = 2.48
4 × exp(−0.0410/0.07756) = 2.358
4 × exp(−0.0427/0.07756) = 2.306
4 × exp(−0.0430/0.07756) = 2.299
3278 × exp(−0.5820/0.07756) = 1.805
4 × exp(−0.0691/0.07756) = 1.642
4 × exp(−0.0715/0.07756) = 1.591
The other 2947 orderings add 17.93.
Z = 895.7, so F = −kT ln Z = -0.5272 eV for the cell, or -8.79 meV/atom. The mean ΔE is 0.3207 eV, so S = ln Z + ⟨ΔE⟩/kT = 6.798 + 4.135 = 10.932 k for the cell, against ln 63063000 = 17.960 k for a random arrangement.

For F1 against temperature: the mean energy and the free energy of the arrangements (meV/atom above the lowest state, without vibrations), their entropy and heat capacity (k per atom), the lowest ordering's share, and the Warren–Cowley parameters of nearest shared sites (Mg-Sc, Mg-In, Mg-Sm, Sc-In, Sc-Sm, In-Sm), which are negative where unlike neighbours are commoner than by chance. Where the atoms' sizes differ much, that shell can miss the longer bonds, and since the parameters are normalised by the overall composition they can then pass their usual bounds. An ordering's symmetry copies count as arrangements here. A random arrangement's entropy is 0.299 k per atom.
100 K: E +0.1, F 0.0, S 0.013, C 0.044, lowest 87%, α -0.50 -0.50 0.00 0.49 -0.50 -0.50
200 K: E +0.5, F -0.3, S 0.048, C 0.040, lowest 35%, α -0.50 -0.50 0.00 0.44 -0.50 -0.50
300 K: E +0.9, F -0.8, S 0.066, C 0.081, lowest 16%, α -0.50 -0.50 0.00 0.41 -0.49 -0.48; 3.4% rests on samples worth 1 independent ones
450 K: E +3.3, F -2.1, S 0.139, C 0.199, lowest 4.0%, α -0.43 -0.57 0.00 0.26 -0.37 -0.23; 53% rests on samples worth 1 independent ones
600 K: E +4.8, F -4.2, S 0.173, C 0.052, lowest 0.8%, α -0.39 -0.61 0.00 0.17 -0.28 -0.07; 86% rests on samples worth 1 independent ones
750 K: E +5.2, F -6.4, S 0.180, C 0.017, lowest 0.3%, α -0.38 -0.62 0.00 0.14 -0.26 -0.03; 94% rests on samples worth 1 independent ones
900 K: E +5.3, F -8.8, S 0.182, C 0.011, lowest 0.1%, α -0.38 -0.62 0.00 0.13 -0.26 -0.01; 97% rests on samples worth 1 independent ones
1050 K: E +5.5, F -11.2, S 0.184, C 0.014, lowest 0.1%, α -0.38 -0.62 0.00 0.13 -0.25 -0.01; 98% rests on samples worth 1 independent ones
1200 K: E +5.7, F -13.6, S 0.186, C 0.022, lowest under 0.05%, α -0.37 -0.61 -0.01 0.13 -0.25 0.00; 99% rests on samples worth 1 independent ones
1500 K: E +6.7, F -18.5, S 0.194, C 0.054, lowest under 0.05%, α -0.36 -0.59 -0.02 0.11 -0.24 0.00; 99% rests on samples worth 1 independent ones
1800 K: E +8.6, F -23.7, S 0.208, C 0.095, lowest under 0.05%, α -0.33 -0.53 -0.04 0.09 -0.22 0.00; 100% rests on samples worth 2 independent ones

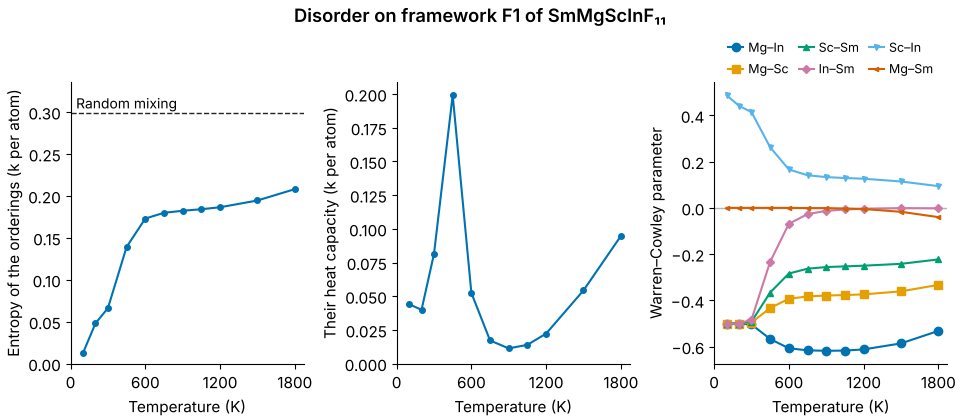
The orderings of framework F1 in equilibrium, without vibrations. Their entropy is 0.066 k per atom at 300 K and 0.182 at 900 K, against 0.299 for random mixing. A negative Warren–Cowley parameter means that unlike neighbours are commoner than by chance.

The lowest ordering of F1:
C2/c; a 26.509, b 6.691, c 8.967, α 90.0, β 103.1, γ 90.0
Sm 8f 0.390 0.743 0.913
Mg 4d 0.250 0.750 0.000
Mg 4e 0.000 0.221 0.750
Sc 8f 0.055 0.270 0.170
In 8f 0.309 0.802 0.444
F 8f 0.153 0.703 0.331
F 8f 0.027 0.269 0.381
F 8f 0.311 0.870 0.939
F 8f 0.116 0.413 0.088
F 8f 0.223 0.705 0.782
F 8f 0.238 0.933 0.494
F 8f 0.384 0.731 0.159
F 8f 0.044 0.573 0.184
F 8f 0.051 0.962 0.186
F 8f 0.351 0.452 0.908
F 8f 0.458 0.700 0.549
Sm has 8 F at 2.20–2.52 Å; Mg has 6 F at 1.89–2.14 Å; Sc has 7 F at 1.97–2.18 Å; In has 7 F at 2.01–2.21 Å.
Volume 12.91 Å³/atom. Energy 0.0 meV/atom.

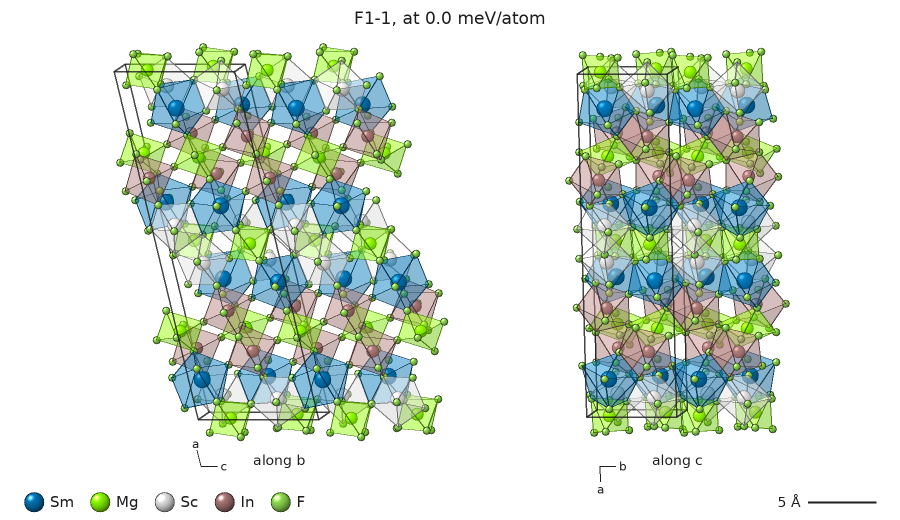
F1-1, at 0.0 meV/atom, seen along b (left) and along c (right), with its conventional cell outlined. Polyhedra are drawn round Sm, Mg, Sc and In.

The special quasirandom structure of F1, relaxed:
P1; a 6.679, b 8.833, c 14.200, α 79.9, β 76.8, γ 89.6
Sm 0.641 0.369 0.231
Sm 0.850 0.112 0.778
Sm 0.666 0.840 0.094
Sm 0.200 0.723 0.004
Mg 0.516 0.485 0.497
Mg 0.784 0.268 0.989
Mg 0.931 0.534 0.601
Mg 0.323 0.176 0.883
Sc 0.523 0.918 0.384
Sc 0.126 0.883 0.244
Sc 0.350 0.595 0.741
Sc 0.217 0.331 0.112
In 0.470 0.052 0.623
In 0.810 0.686 0.872
In 0.116 0.435 0.382
In 0.992 0.980 0.509
F 0.430 0.824 0.677
F 0.835 0.909 0.925
F 0.451 0.437 0.374
F 0.557 0.138 0.325
F 0.579 0.627 0.807
F 0.801 0.068 0.620
F 0.509 0.265 0.544
F 0.307 0.973 0.518
F 0.930 0.754 0.555
F 0.175 0.929 0.378
F 0.285 0.344 0.254
F 0.591 0.614 0.194
F 0.543 0.714 0.981
F 0.142 0.693 0.848
F 0.858 0.859 0.754
F 0.890 0.386 0.310
F 0.535 0.344 0.087
F 0.727 0.084 0.085
F 0.839 0.458 0.902
F 0.912 0.331 0.103
F 0.871 0.650 0.022
F 0.508 0.109 0.756
F 0.853 0.344 0.687
F 0.271 0.480 0.981
F 0.070 0.206 0.449
F 0.137 0.663 0.314
F 0.168 0.093 0.683
F 0.189 0.481 0.515
F 0.687 0.982 0.484
F 0.500 0.702 0.444
F 0.541 0.544 0.621
F 0.835 0.489 0.479
F 0.825 0.892 0.318
F 0.137 0.109 0.205
F 0.014 0.189 0.889
F 0.615 0.193 0.905
F 0.332 0.378 0.800
F 0.466 0.886 0.253
F 0.965 0.826 0.144
F 0.152 0.547 0.144
F 0.288 0.954 0.916
F 0.323 0.859 0.112
F 0.247 0.186 0.020
F 0.094 0.588 0.692
Sm has 7 or 8 F at 2.17–2.53 Å; Mg has 5 or 6 F at 1.89–2.15 Å; Sc has 6 or 7 F at 1.94–2.30 Å (uncounted ones from 2.35); In has 6 or 7 F at 2.00–2.34 Å.
Volume 13.38 Å³/atom. Energy +34.7 meV/atom.

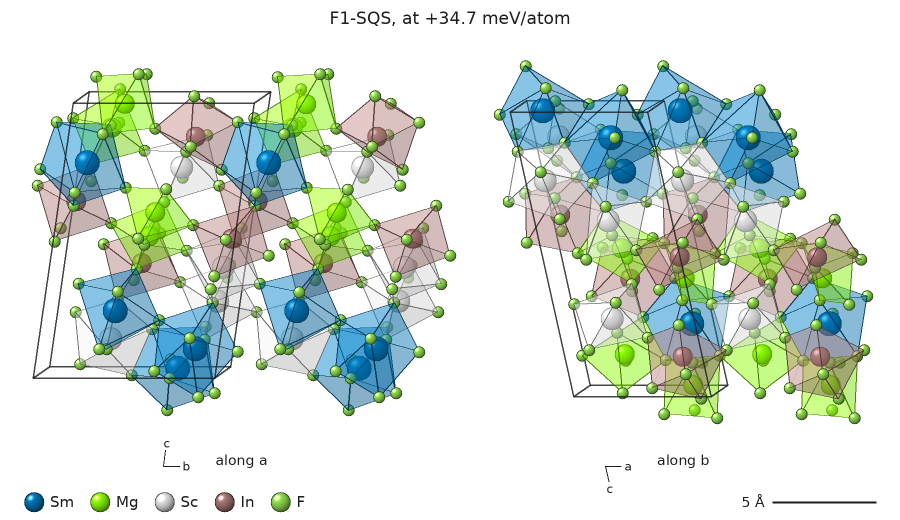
F1-SQS, at +34.7 meV/atom, seen along a (left) and along b (right), with its conventional cell outlined. Polyhedra are drawn round Sm, Mg, Sc and In.

## Framework F2

Framework F2 was taken from state S19. In its cell of 45 atoms, Mg, Sc, In and Sm share sites, which gives 369600 arrangements. With the shared sites taken as alike it has space group P1, and 1 symmetry operations map the cell on itself. 1388 distinct ones were relaxed. A lattice cluster expansion proposed most of them, by importance sampling, but every energy is the potential's own. In 21 the atoms left the framework as they relaxed.

At 300 K, kT = 0.02585 eV. For F2, the 10 largest terms g exp(−ΔE/kT), with ΔE in eV for the cell of 45 atoms above its lowest ordering, and g the number of arrangements that an ordering stands for:
18.06 × exp(−0.0242/0.02585) = 7.094
6.216 × exp(−0.0004/0.02585) = 6.119
5.993 × exp(−0.0068/0.02585) = 4.599
5.35 × exp(−0.0080/0.02585) = 3.924
6.257 × exp(−0.0122/0.02585) = 3.904
5.085 × exp(−0.0109/0.02585) = 3.331
13.15 × exp(−0.0360/0.02585) = 3.262
9.319 × exp(−0.0358/0.02585) = 2.335
4.423 × exp(−0.0168/0.02585) = 2.311
1.909 × exp(−0.0037/0.02585) = 1.655
The other 1378 orderings add 47.24.
Z = 85.77, so F = −kT ln Z = -0.1151 eV for the cell, or -2.56 meV/atom. The mean ΔE is 0.0217 eV, so S = ln Z + ⟨ΔE⟩/kT = 4.452 + 0.838 = 5.289 k for the cell, against ln 369600 = 12.820 k for a random arrangement.

At 900 K, kT = 0.07756 eV. For F2, the 10 largest terms g exp(−ΔE/kT), with ΔE in eV for the cell of 45 atoms above its lowest ordering, and g the number of arrangements that an ordering stands for:
18.06 × exp(−0.0242/0.07756) = 13.23
24.54 × exp(−0.0706/0.07756) = 9.873
13.15 × exp(−0.0360/0.07756) = 8.264
6.216 × exp(−0.0004/0.07756) = 6.183
9.319 × exp(−0.0358/0.07756) = 5.875
5.993 × exp(−0.0068/0.07756) = 5.487
6.257 × exp(−0.0122/0.07756) = 5.347
11.28 × exp(−0.0591/0.07756) = 5.264
8.918 × exp(−0.0456/0.07756) = 4.952
5.35 × exp(−0.0080/0.07756) = 4.825
The other 1378 orderings add 110.1.
Z = 179.4, so F = −kT ln Z = -0.4025 eV for the cell, or -8.94 meV/atom. The mean ΔE is 0.0557 eV, so S = ln Z + ⟨ΔE⟩/kT = 5.190 + 0.718 = 5.908 k for the cell, against ln 369600 = 12.820 k for a random arrangement.

For F2 against temperature: the mean energy and the free energy of the arrangements (meV/atom above the lowest state, without vibrations), their entropy and heat capacity (k per atom), the lowest ordering's share, and the Warren–Cowley parameters of nearest shared sites (Mg-Sc, Mg-In, Mg-Sm, Sc-In, Sc-Sm, In-Sm), which are negative where unlike neighbours are commoner than by chance. Where the atoms' sizes differ much, that shell can miss the longer bonds, and since the parameters are normalised by the overall composition they can then pass their usual bounds. An ordering's symmetry copies count as arrangements here. A random arrangement's entropy is 0.285 k per atom.
100 K: E +1.5, F +0.7, S 0.097, C 0.022, lowest 3.3%, α -0.28 -0.40 -0.32 -0.21 0.05 -0.03; 62% rests on samples worth 6 independent ones
200 K: E +1.7, F -0.2, S 0.112, C 0.017, lowest 1.7%, α -0.31 -0.42 -0.27 -0.13 0.03 0.04; 66% rests on samples worth 14 independent ones
300 K: E +1.8, F -1.2, S 0.118, C 0.011, lowest 1.2%, α -0.34 -0.42 -0.23 -0.09 0.04 0.06; 69% rests on samples worth 18 independent ones
450 K: E +1.9, F -2.8, S 0.121, C 0.007, lowest 0.9%, α -0.37 -0.43 -0.20 -0.05 0.05 0.08; 72% rests on samples worth 21 independent ones
600 K: E +2.0, F -4.4, S 0.123, C 0.008, lowest 0.7%, α -0.39 -0.43 -0.19 -0.02 0.06 0.08; 74% rests on samples worth 23 independent ones
750 K: E +2.2, F -6.0, S 0.126, C 0.019, lowest 0.6%, α -0.40 -0.42 -0.18 0.00 0.07 0.08; 75% rests on samples worth 24 independent ones
900 K: E +2.6, F -7.6, S 0.131, C 0.044, lowest 0.6%, α -0.41 -0.42 -0.17 0.01 0.08 0.06; 76% rests on samples worth 26 independent ones
1050 K: E +3.4, F -9.4, S 0.141, C 0.083, lowest 0.5%, α -0.41 -0.41 -0.17 0.03 0.09 0.03; 78% rests on samples worth 29 independent ones
1200 K: E +4.7, F -11.3, S 0.155, C 0.127, lowest 0.4%, α -0.41 -0.39 -0.17 0.05 0.09 -0.01; 80% rests on samples worth 34 independent ones
1500 K: E +8.8, F -15.7, S 0.190, C 0.174, lowest 0.3%, α -0.40 -0.34 -0.17 0.06 0.09 -0.10; 87% rests on samples worth 47 independent ones
1800 K: E +13.1, F -21.0, S 0.220, C 0.149, lowest 0.2%, α -0.36 -0.30 -0.17 0.04 0.07 -0.14; 92% rests on samples worth 63 independent ones

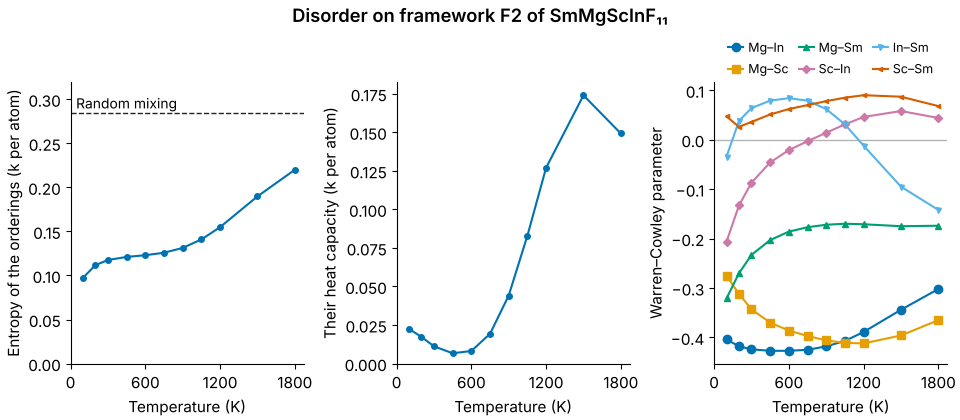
The orderings of framework F2 in equilibrium, without vibrations. Their entropy is 0.118 k per atom at 300 K and 0.131 at 900 K, against 0.285 for random mixing. A negative Warren–Cowley parameter means that unlike neighbours are commoner than by chance.

The lowest ordering of F2:
P1; a 5.494, b 6.743, c 16.555, α 89.8, β 85.0, γ 89.4
Sm 0.595 0.496 0.477
Sm 0.856 0.996 0.039
Sm 0.581 0.496 0.149
Mg 0.335 0.001 0.877
Mg 0.104 0.494 0.642
Mg 0.090 0.491 0.312
Sc 0.627 0.498 0.787
Sc 0.340 0.995 0.554
Sc 0.826 0.993 0.395
In 0.801 0.996 0.732
In 0.083 0.500 0.967
In 0.359 0.991 0.220
F 0.075 0.986 0.805
F 0.583 0.025 0.952
F 0.885 0.313 0.716
F 0.872 0.678 0.710
F 0.388 0.494 0.885
F 0.121 0.188 0.945
F 0.897 0.331 0.065
F 0.367 0.508 0.713
F 0.876 0.497 0.870
F 0.544 0.186 0.803
F 0.558 0.810 0.809
F 0.110 0.985 0.465
F 0.543 0.995 0.649
F 0.896 0.301 0.388
F 0.861 0.684 0.376
F 0.289 0.686 0.567
F 0.041 0.000 0.630
F 0.314 0.303 0.574
F 0.324 0.526 0.390
F 0.859 0.466 0.566
F 0.551 0.157 0.463
F 0.643 0.835 0.495
F 0.145 0.955 0.125
F 0.555 0.982 0.320
F 0.540 0.161 0.123
F 0.142 0.812 0.950
F 0.326 0.303 0.247
F 0.293 0.678 0.237
F 0.041 0.999 0.294
F 0.303 0.531 0.059
F 0.857 0.455 0.234
F 0.663 0.831 0.160
F 0.780 0.660 0.029
Sm has 8 F at 2.17–2.51 Å; Mg has 6 F at 1.91–2.05 Å; Sc has 7 F at 1.96–2.17 Å; In has 7 F at 2.01–2.20 Å.
Volume 13.57 Å³/atom. Energy +1.3 meV/atom.

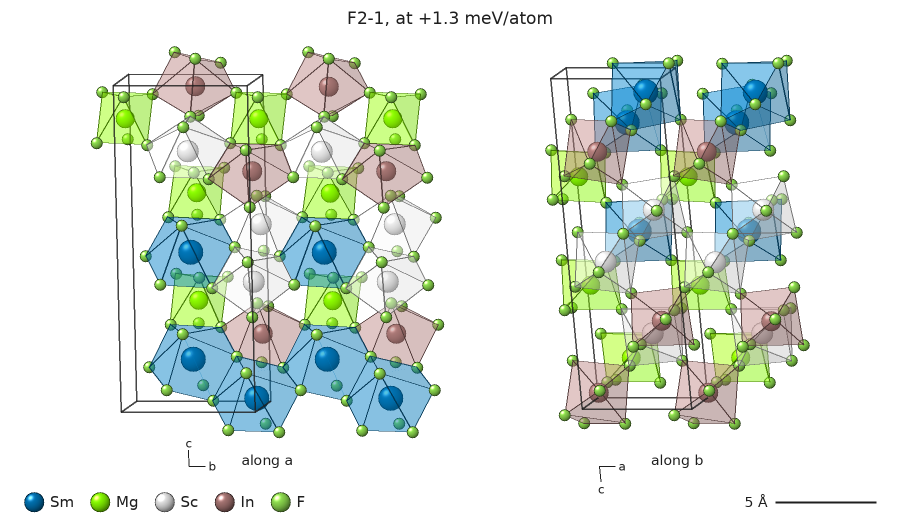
F2-1, at +1.3 meV/atom, seen along a (left) and along b (right), with its conventional cell outlined. Polyhedra are drawn round Sm, Mg, Sc and In.

The special quasirandom structure of F2, relaxed:
P1; a 5.633, b 6.587, c 16.896, α 89.9, β 88.4, γ 89.0
Sm 0.912 0.529 0.360
Sm 0.629 0.999 0.777
Sm 0.132 0.993 0.975
Mg 0.685 0.996 0.129
Mg 0.233 0.000 0.257
Mg 0.133 0.000 0.603
Sc 0.897 0.493 0.030
Sc 0.634 0.000 0.447
Sc 0.384 0.539 0.539
In 0.378 0.493 0.202
In 0.930 0.454 0.687
In 0.372 0.461 0.871
F 0.974 0.998 0.186
F 0.439 0.008 0.049
F 0.131 0.310 0.274
F 0.147 0.692 0.268
F 0.656 0.488 0.117
F 0.866 0.185 0.052
F 0.076 0.327 0.937
F 0.575 0.486 0.300
F 0.160 0.481 0.107
F 0.473 0.179 0.194
F 0.486 0.804 0.190
F 0.866 0.969 0.536
F 0.394 0.996 0.359
F 0.155 0.317 0.598
F 0.143 0.678 0.626
F 0.633 0.640 0.459
F 0.853 0.868 0.365
F 0.845 0.228 0.411
F 0.635 0.498 0.621
F 0.140 0.575 0.461
F 0.469 0.263 0.494
F 0.380 0.881 0.531
F 0.895 0.966 0.873
F 0.356 0.015 0.688
F 0.420 0.140 0.886
F 0.858 0.799 0.049
F 0.648 0.362 0.785
F 0.831 0.721 0.740
F 0.888 0.131 0.686
F 0.639 0.500 0.949
F 0.161 0.400 0.777
F 0.401 0.752 0.833
F 0.180 0.654 0.961
Sm has 7 F at 2.16–2.40 Å; Mg has 6 F at 1.91–2.20 Å; Sc has 7 F at 1.94–2.38 Å; In has 7 F at 2.02–2.35 Å.
Volume 13.92 Å³/atom. Energy +30.1 meV/atom.

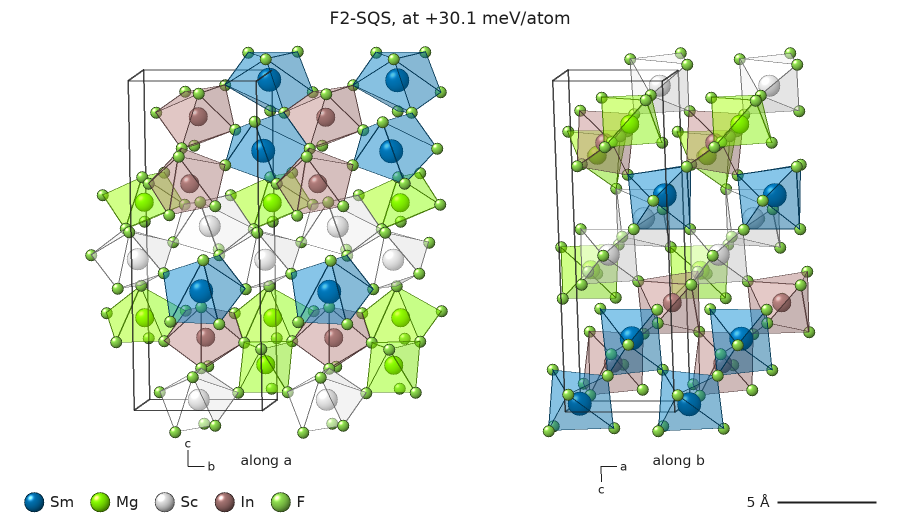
F2-SQS, at +30.1 meV/atom, seen along a (left) and along b (right), with its conventional cell outlined. Polyhedra are drawn round Sm, Mg, Sc and In.

## Framework F3

Framework F3 was taken from state S62. In its cell of 60 atoms, Sc and In share sites, which gives 70 arrangements. With the shared sites taken as alike it has space group Pc, and 4 symmetry operations map the cell on itself. Symmetry leaves 20 distinct ones, and all were relaxed.

The lowest ordering of F3:
Pc; a 10.137, b 5.272, c 7.710, α 90.0, β 94.5, γ 90.0
Sm 2a 0.334 0.466 0.723
Mg 2a 0.493 0.970 0.517
Sc 2a 0.023 0.970 0.691
In 2a 0.742 0.469 0.624
F 2a 0.853 0.223 0.211
F 2a 0.727 0.633 0.379
F 2a 0.655 0.150 0.519
F 2a 0.555 0.645 0.640
F 2a 0.188 0.166 0.662
F 2a 0.141 0.325 0.257
F 2a 0.392 0.719 0.957
F 2a 0.328 0.248 0.998
F 2a 0.475 0.885 0.262
F 2a 0.919 0.285 0.613
F 2a 0.019 0.107 0.934
Sm has 8 F at 2.19–2.56 Å; Mg has 6 F at 1.90–2.05 Å; Sc has 6 F at 1.99–2.03 Å; In has 6 F at 2.03–2.13 Å.
Volume 13.69 Å³/atom. Energy +3.4 meV/atom.

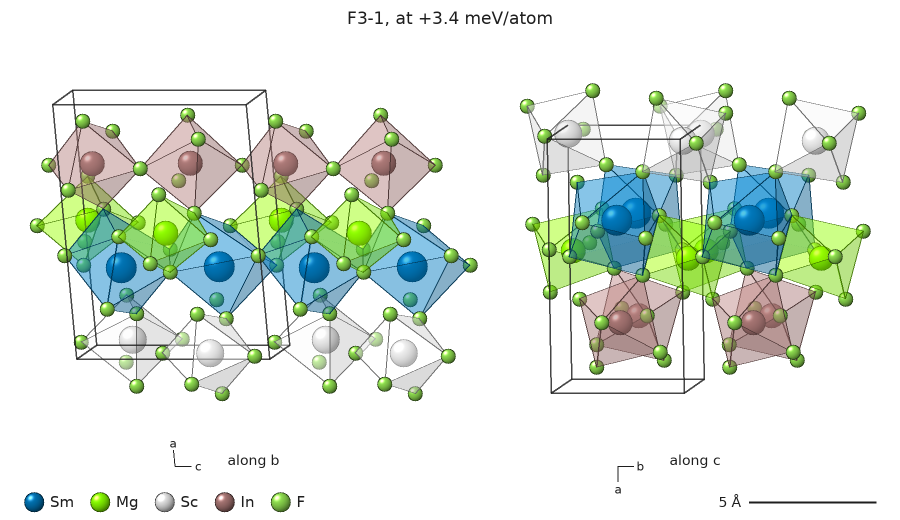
F3-1, at +3.4 meV/atom, seen along b (left) and along c (right), with its conventional cell outlined. Polyhedra are drawn round Sm, Mg, Sc and In.

The special quasirandom structure of F3, relaxed:
P1; a 9.333, b 9.335, c 11.426, α 108.6, β 101.6, γ 111.3
Sm 0.039 0.763 0.335
Sm 0.322 0.545 0.334
Sm 0.538 0.260 0.334
Sm 0.824 0.047 0.335
Mg 0.472 0.991 0.495
Mg 0.254 0.273 0.495
Mg 0.973 0.492 0.494
Mg 0.751 0.770 0.493
Sc 0.150 0.842 0.022
Sc 0.930 0.120 0.023
Sc 0.293 0.914 0.742
Sc 0.576 0.700 0.742
In 0.650 0.340 0.022
In 0.431 0.623 0.021
In 0.794 0.418 0.742
In 0.076 0.196 0.742
F 0.432 0.642 0.847
F 0.457 0.163 0.848
F 0.483 0.861 0.730
F 0.115 0.988 0.728
F 0.142 0.667 0.655
F 0.282 0.919 0.558
F 0.736 0.763 0.655
F 0.388 0.526 0.557
F 0.848 0.508 0.192
F 0.434 0.594 0.191
F 0.104 0.360 0.142
F 0.030 0.788 0.142
F 0.078 0.036 0.394
F 0.788 0.788 0.328
F 0.109 0.566 0.393
F 0.291 0.790 0.328
F 0.549 0.811 0.476
F 0.913 0.676 0.475
F 0.291 0.905 0.913
F 0.607 0.540 0.017
F 0.757 0.871 0.913
F 0.230 0.667 0.015
F 0.933 0.141 0.853
F 0.959 0.671 0.852
F 0.991 0.368 0.728
F 0.613 0.496 0.730
F 0.642 0.163 0.657
F 0.780 0.420 0.555
F 0.244 0.265 0.657
F 0.885 0.024 0.556
F 0.347 0.006 0.186
F 0.930 0.088 0.187
F 0.605 0.871 0.142
F 0.522 0.286 0.142
F 0.577 0.533 0.393
F 0.288 0.286 0.329
F 0.609 0.066 0.394
F 0.791 0.289 0.328
F 0.050 0.313 0.476
F 0.414 0.176 0.477
F 0.804 0.407 0.919
F 0.096 0.030 0.018
F 0.263 0.366 0.920
F 0.736 0.165 0.020
Sm has 8 F at 2.18–2.58 Å; Mg has 6 F at 1.89–2.05 Å; Sc has 6 F at 1.98–2.10 Å; In has 6 F at 2.03–2.12 Å.
Volume 13.68 Å³/atom. Energy +4.4 meV/atom.

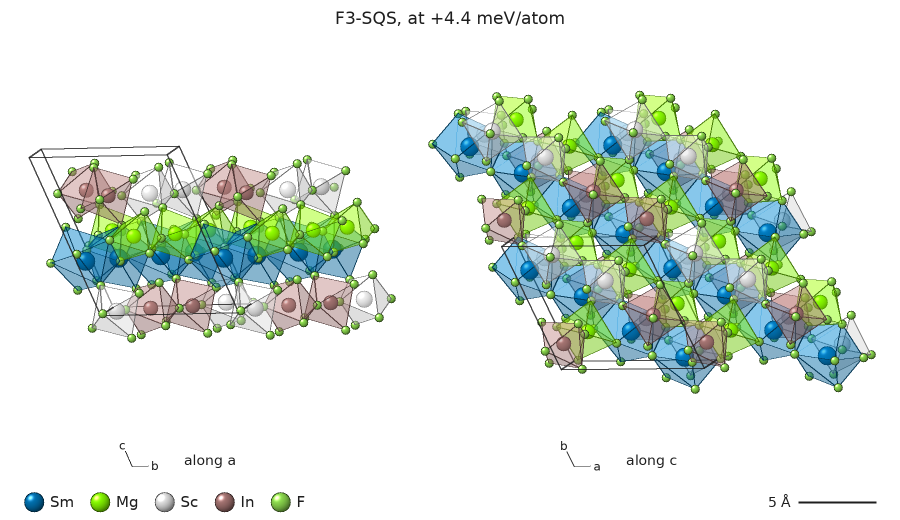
F3-SQS, at +4.4 meV/atom, seen along a (left) and along c (right), with its conventional cell outlined. Polyhedra are drawn round Sm, Mg, Sc and In.

## Competing phases

334 phases of these elements were relaxed in the same potential. They are known or predicted structures, some with an element swapped. The lowest mixture of them with the composition SmMgScInF11, by shares of the atoms, with formation energies in eV per atom:
0.2667 of InF3 (R-3c), -2.7172
0.2000 of MgF2 (P42/mnm), -3.8639
0.2667 of ScF3 (R-3c), -4.2411
0.2667 of SmF3 (Pnma), -4.3606
The mixture's formation energy is -3.7912 and that of the lowest state of SmMgScInF11 is -3.7529 eV per atom, so the crystal lies 38.3 meV/atom above the mixture at 0 K, without zero-point energy. At 0 K in this potential, SmMgScInF11 is unstable against decomposition into InF3, MgF2, ScF3 and SmF3. A competing phase that the list lacks would raise that height.

Other phases, with the space group that each started in, its formation energy in eV per atom and its height in meV per atom above that mixture's plane, which isn't unique, as the mixture has fewer phases than elements:
In (I4/mmm) 0.000, 0
ScInF6 (R-3) -3.478, +1
In (P63/mmc) 0.004, +4
SmF3 (P-3c1) -4.355, +5
SmF3 (P63cm) -4.355, +5
In (R-3m) 0.006, +6
MgF2 (Pbcn) -3.856, +8
InF2 (C2/c) -2.405, +10
InF3 (Cmcm) -2.703, +14
In (I-43m) 0.015, +15
MgInF5 (C2/c) -3.182, +26
MgIn2F8 (C2/m) -2.998, +32
InF3 (Pnma) -2.685, +32
ScF3 (Pnma) -4.200, +41
In2F3 (C2/m) -2.130, +44
MgF2 (Pa-3) -3.802, +62
InF (Pbcm) -1.728, +84
InF (Aem2) -1.693, +118
InF (P4/nmm) -1.688, +124
SmF3 (P6322) -4.178, +183
MgIn19 (P4/mmm) -0.010, +207
MgIn15 (P-1) -0.011, +260
MgIn11 (P4/mmm) -0.017, +345
MgIn8 (I4/mmm) -0.020, +463
MgIn7 (Fm-3m) -0.026, +518
ScIn7 (Fm-3m) -0.145, +617
MgIn5 (Cmmm) -0.033, +692
MgIn5 (Cm) -0.030, +694
MgIn5 (R32) -0.018, +706
MgIn5 (Amm2) -0.014, +711
Mg3In13 (P4/mmm) -0.043, +771
Mg3In13 (Amm2) -0.036, +779
MgIn4 (P4/mmm) -0.047, +822
MgIn4 (I4/m) -0.039, +830
Sc2In9 (P-3m1) -0.251, +858
MgIn4 (C2/m) 0.028, +897
Mg2In7 (P-31m) -0.034, +932
ScIn4 (Im-3m) -0.282, +937
MgIn3 (Pm-3m) -0.061, +1026
MgIn3 (I4/mmm) -0.056, +1031
MgIn3 (P63/mmc) -0.040, +1046
MgIn3 (Imm2) -0.036, +1050
SmScIn6 (P4/mmm) -0.461, +1123
Mg3In8 (C2/m) -0.058, +1128
MgSc2In9 (P4/mmm) -0.247, +1131
SmSc2In9 (P4/mmm) -0.429, +1135
ScIn3 (Pm-3m) -0.368, +1156
Mg2In5 (P4/mbm) -0.060, +1182
Mg2In5 (I4/mmm) -0.046, +1196
Mg2In5 (C2/c) -0.044, +1198
Mg3In7 (C2/m) -0.069, +1235
MgIn2 (I41/amd) -0.074, +1375
MgIn2 (C2/c) -0.064, +1384
MgIn2 (I4/mmm) -0.062, +1386
MgIn2 (R32) -0.044, +1405
Sc3In7 (C2/m) -0.399, +1429
Mg3In5 (I4/mmm) -0.086, +1544
Mg3In5 (Cm) -0.039, +1591
ScIn2 (Cmmm) -0.436, +1596
Mg2In3 (C2/m) -0.093, +1646
Mg2In3 (R-3m) -0.072, +1666
MgSc2In5 (Pbam) -0.390, +1677
ScIn2 (Cmmm) -0.347, +1685
Mg5In7 (Immm) -0.097, +1713
Mg5In7 (C2/m) -0.065, +1746
Mg3In4 (Cmmm) -0.101, +1762
Mg3In4 (I4/mmm) -0.042, +1821
Sc3In5 (Cmmm) -0.438, +1848
Sc3In5 (Pnma) -0.422, +1864
Mg4In5 (I4/mmm) -0.068, +1864
Sc3In5 (Cmcm) -0.417, +1869
Mg13In16 (I-43m) -0.064, +1884
Mg11In13 (Cmmm) -0.104, +1888
Mg5In6 (C2/m) -0.072, +1903
Sc2In3 (P4/m) -0.454, +1984
MgIn (P4/mmm) -0.119, +2054
MgIn (C2/m) -0.103, +2070
Mg5ScIn6 (Immm) -0.190, +2129
MgScIn2 (P4/mmm) -0.397, +2214
SmMgIn2 (P4/mmm) -0.482, +2248
Mg6In5 (C2/m) -0.063, +2307
Mg16In13 (I-43m) -0.071, +2327
Mg16In13 (R3m) -0.069, +2328
Mg16In13 (Cm) -0.066, +2332
Mg5In4 (I4/mmm) -0.080, +2335
Sc5In6 (Immm) -0.428, +2343
MgSc2In3 (Cmmm) -0.407, +2350
Mg4In3 (Immm) -0.107, +2377
MgSc3In4 (I4/mmm) -0.430, +2399
MgSc5In6 (Immm) -0.455, +2447
Mg7In5 (C2/m) -0.075, +2460
Mg17In12 (I-43m) -0.070, +2478
Mg3In2 (R-3m) -0.070, +2538
ScIn (P4/mmm) -0.508, +2540
ScIn (Pm-3m) -0.476, +2572
Mg5In3 (Fmmm) -0.104, +2612
SmScIn2 (Fm-3m) -0.546, +2622
Mg18In11 (Cm) -0.069, +2629
Mg7In4 (P-6m2) -0.102, +2664
Mg5In3 (I4/mcm) -0.052, +2665
Mg2In (P-62m) -0.119, +2779
Mg2In (Pnma) -0.102, +2795
Mg2In (Cmcm) -0.087, +2810
Sm2Mg3In3 (Pmmm) -0.391, +2882
Mg9In4 (I4/m) -0.091, +2918
Sc5In4 (P63/mcm) -0.464, +2923
Mg7In3 (C2/m) -0.098, +2944
Sm2Sc3In4 (P21/c) -0.530, +2962
MgSc2In2 (P4/mbm) -0.341, +2966
MgSc6In5 (C2/m) -0.443, +2967
Mg5In2 (Ibam) -0.110, +2994
Mg28In11 (Imm2) -0.068, +3052
Mg8In3 (P-1) -0.091, +3070
MgScIn (P63/mmc) -0.352, +3128
MgScIn (P63/mmc) -0.338, +3143
MgScIn (P-62m) -0.330, +3151
Mg3In (R-3m) -0.096, +3163
Mg3In (Pm-3m) -0.095, +3165
Mg3In (P63/mmc) -0.094, +3166
SmMgIn (P-62m) -0.469, +3171
MgSc4In3 (Pmma) -0.414, +3177
SmMgIn (P63/mmc) -0.445, +3194
Sc3In2 (I4/mcm) -0.445, +3212
Sm4MgIn3 (I4/mmm) -0.494, +3336
Mg7In2 (P-31m) -0.039, +3341
Sc5In3 (P63/mcm) -0.434, +3376
MgSc3In2 (P-3m1) -0.392, +3380
Mg4In (I4/m) -0.060, +3417
Mg2ScIn (P4/mmm) -0.271, +3426
MgSc5In3 (P63/mcm) -0.422, +3448
Mg13In3 (Amm2) -0.038, +3493
Sm3MgIn2 (P-3m1) -0.461, +3550
Mg5In (P-62m) -0.049, +3573
Mg5In (R32) -0.047, +3574
Mg5In (Amm2) -0.041, +3581
F2 (Cmce) 0.000, +3623
F2 (C2/c) 0.000, +3623
F2 (C2/m) 0.000, +3623
Sc2In (P63/mmc) -0.438, +3625
Mg3Sc3In2 (Pm) -0.282, +3633
Sm5MgIn3 (P63/mcm) -0.459, +3676
Mg7In (I4/mmm) -0.038, +3764
MgSc2In (Cmcm) -0.337, +3797
MgSc2In (Fm-3m) -0.332, +3802
Mg8In (I4/mmm) -0.032, +3831
Sc7In3 (Immm) -0.377, +3890
Sm2MgIn (Fm-3m) -0.390, +3984
Sc5In2 (R-3m) -0.326, +4028
MgSc5In2 (Amm2) -0.316, +4037
Mg15In (P-6m2) -0.020, +4055
Mg5Sc2In (Amm2) -0.130, +4110
Sc3In (P63/mmc) -0.337, +4235
Sc3In (Pm-3m) -0.314, +4257
Mg2Sc3In (P-3m1) -0.239, +4258
MgSc3In (Cmcm) -0.261, +4266
Mg2Sc3In (P4/mmm) -0.214, +4282
Mg (P63/mmc) 0.000, +4346
Mg (P63/mmc) 0.007, +4353
Mg (Im-3m) 0.030, +4376
Mg (I4/mmm) 0.030, +4376
Sm3Mg2In (P-3m1) -0.292, +4444
Mg15Sc (P-6m2) 0.001, +4456
Mg5Sc4In (C2/m) -0.137, +4474
Mg3Sc4In (I4/mmm) -0.191, +4486
Mg3Sc4In (R-3m) -0.189, +4488
Mg8Sc (I4/mmm) 0.000, +4540
Mg12Sc (I4/mmm) 0.060, +4541
Mg7Sc (I4/mmm) -0.010, +4554
Mg7Sc (Fm-3m) 0.016, +4581
MgSc12In3 (P4/mmm) -0.224, +4619
Mg5Sc (Cmmm) -0.009, +4628
Mg4Sc5In (P4/mmm) -0.146, +4640
Mg24Sc5 (I-43m) -0.001, +4647
Mg5Sc (Amm2) 0.011, +4649
Mg5Sc (Cm) 0.014, +4652
Mg5Sc (P-62m) 0.024, +4662
Mg13Sc3 (Amm2) -0.009, +4665
Sm4Mg3In (R-3m) -0.243, +4673
Mg4Sc (I4/mmm) -0.007, +4689
Mg5Sc6In (Cmmm) -0.142, +4717
Mg4Sc (R-3m) 0.029, +4725
MgSc9In2 (P4/mmm) -0.194, +4740
Mg3Sc (P63/mmc) -0.027, +4757
Mg3Sc (Pm-3m) -0.027, +4757
Mg7Sc2 (P-31m) 0.026, +4761
Mg3Sc (Fm-3m) -0.019, +4764
Mg8Sc3 (R-3m) -0.009, +4814
Mg7Sc3 (C2/m) -0.018, +4853
Sc5In (Cmmm) -0.201, +4879
Mg2Sc (I4/mmm) -0.022, +4907
Mg2Sc (Cmcm) -0.017, +4913
Mg2Sc (C2/m) -0.005, +4924
Mg5Sc3 (Cmmm) -0.029, +4973
Mg3Sc2 (P4/mmm) -0.032, +5014
Mg5Sc4 (I4/mmm) -0.019, +5105
Mg13Sc11 (Cmmm) -0.037, +5111
MgSc (Pm-3m) -0.043, +5178
MgSc (Pmma) -0.043, +5178
SmMg2Sc (Fm-3m) -0.081, +5260
Sc8In (I4/mmm) -0.096, +5322
Mg3Sc4 (I4/mmm) -0.020, +5326
Mg4Sc5 (I4/mmm) 0.023, +5341
Mg5Sc7 (Cm) 0.010, +5377
Mg2Sc3 (P4/mmm) -0.016, +5379
Mg3Sc5 (P4/mmm) -0.014, +5426
MgSc2 (Cmcm) -0.026, +5487
MgSc2 (C2/m) -0.005, +5507
MgSc2 (C2/c) 0.051, +5564
MgSc2 (P-6m2) 0.053, +5566
MgSc3 (P4/mmm) 0.000, +5659
MgSc3 (Imm2) 0.016, +5674
MgSc3 (P-6m2) 0.035, +5694
MgSc4 (I4/mmm) 0.014, +5759
Mg3Sc13 (Amm2) 0.024, +5791
MgSc5 (Amm2) 0.027, +5831
MgSc7 (Fm-3m) 0.055, +5932
MgSc8 (I4/mmm) 0.054, +5955
Sc (P63/mmc) 0.000, +6096
Sc (Fm-3m) 0.056, +6152
Sc (Im-3m) 0.091, +6187
Sm (P63/mmc) 0.000, +6574
Sm (R-3m) 0.000, +6574
Sm (Fm-3m) 0.004, +6578

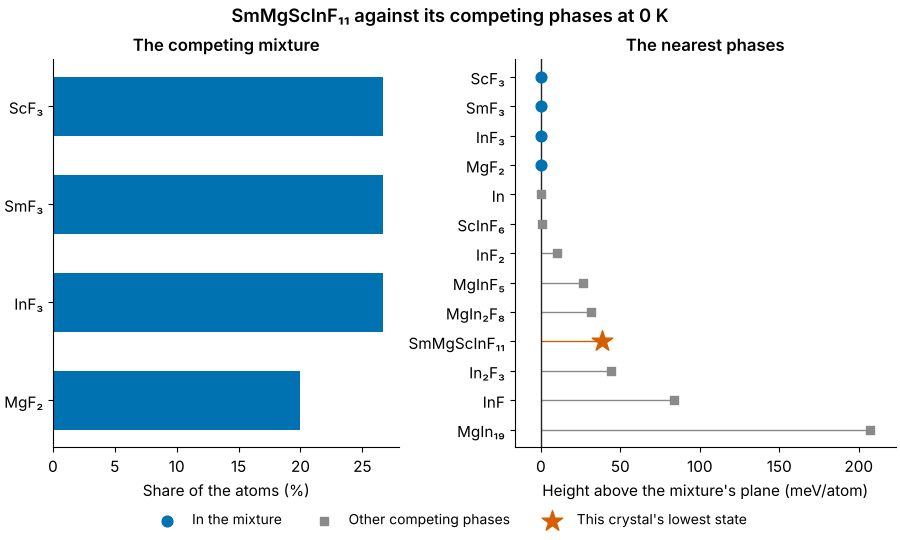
At 0 K the lowest state of SmMgScInF11 lies 38.3 meV/atom above the lowest mixture of the competing phases that were tried, which by shares of the atoms is 27% ScF3, 27% SmF3, 27% InF3 and 20% MgF2. On the right, the lowest form of each nearby phase is set against a plane through the mixture's energies. With fewer phases than elements that plane isn't unique, so the other phases' heights depend on its choice.

## The polymorphs against temperature

A polymorph is one ordered structure, or one framework with all its orderings, and states of nearly the same structure count as one. Its free energy is its static energy, with the free energy of its own orderings if it has any, plus harmonic vibrations, which for a framework are interpolated between those of up to three orderings. The symmetry copies of a framework's lowest ordering don't count as entropy in it, though some may remain where its symmetry wasn't found. Polymorphs don't mix: at each temperature the crystal takes the one of lowest free energy. The harmonic estimate flatters floppy frameworks, above all when hot, and knows nothing of melting. Orderings are worked out for only a few frameworks at most, so any other polymorph has no entropy of mixing, and its free energy is an upper bound.

The polymorphs in order of free energy at 300 K, with the space group (at a tolerance of its own, so it can differ from the other tables') and the volume in Å³/atom of the lowest state, and the energy in meV per atom above the products: static, and then the free energy at 100, 300, 600 and 900 K:
F2, P1, 13.57: +39.6; +38.2, +34.6, +28.6, +22.4 (orderings of one framework)
F1, C2/c, 12.91: +38.3; +38.9, +38.0, +30.0, +22.3 (orderings of one framework)
F3, Pc, 13.69: +41.7; +40.8, +38.6, +34.8, +31.0 (orderings of one framework)
S463, P1, 13.81: +50.2; +49.6, +48.5, +46.9, +45.3
S1421, Cm, 14.02: +57.8; +54.7, +49.7, +41.8, +33.8 (soft modes, so its free energy is rough)
S644, P1, 13.57: +51.6; +51.2, +50.5, +49.5, +48.5
S877, P1, 13.58: +54.0; +53.4, +52.4, +50.9, +49.4
S938, P1, 13.40: +54.5; +53.8, +52.6, +50.8, +49.0 (vibrations borrowed from the most alike state)
S1081, P1, 13.57: +55.5; +54.5, +53.1, +50.9, +48.6 (vibrations borrowed from the most alike state)
S1110, P1, 13.46: +55.5; +54.7, +53.3, +51.0, +48.8 (its lowest state is S1090; vibrations borrowed from the most alike state)
S1117, P1, 13.78: +55.7; +54.8, +53.3, +51.1, +48.8 (vibrations borrowed from the most alike state)
S1120, P1, 13.58: +55.7; +54.8, +53.4, +51.1, +48.8 (vibrations borrowed from the most alike state)
S1060, P1, 13.91: +55.3; +55.5, +55.7, +56.0, +56.3 (vibrations borrowed from the most alike state)
S1988, P1, 13.81: +63.0; +61.0, +57.9, +53.0, +48.0
S2062, Cc, 13.16: +62.5; +61.9, +58.0, +52.0, +46.0 (its lowest state is S1945; vibrations borrowed from the most alike state)

Would SmMgScInF11 split into other compounds? At each temperature in K, its lowest polymorph, that polymorph's free energy in meV per atom above the products', so that it splits where this is positive, and the reaction:
0 (static): S1, +38.3; SmMgScInF11 → InF3 + MgF2 + ScF3 + SmF3
100: F2, +38.2; SmMgScInF11 → InF3 + MgF2 + ScF3 + SmF3
200: F2, +36.5; SmMgScInF11 → InF3 + MgF2 + ScF3 + SmF3
300: F2, +34.6; SmMgScInF11 → InF3 + MgF2 + ScF3 + SmF3
450: F2, +31.6; SmMgScInF11 → InF3 + MgF2 + ScF3 + SmF3
600: F2, +28.6; SmMgScInF11 → InF3 + MgF2 + ScF3 + SmF3
750: F2, +25.5; SmMgScInF11 → InF3 + MgF2 + ScF3 + SmF3
900: F1, +22.3; SmMgScInF11 → InF3 + MgF2 + ScF3 + SmF3

In this potential, at 100, 200, 300, 450, 600, 750 and 900 K SmMgScInF11 is unstable, and would split into InF3, MgF2, ScF3 and SmF3. The products are the lowest mixture of the competing phases at each temperature, as ordered harmonic solids or ideal gases at 1 bar. There are no liquids, so a temperature at which a gas appears is rough. They form no solid solutions, which flatters a hot crystal. Nothing here says how fast it would split.

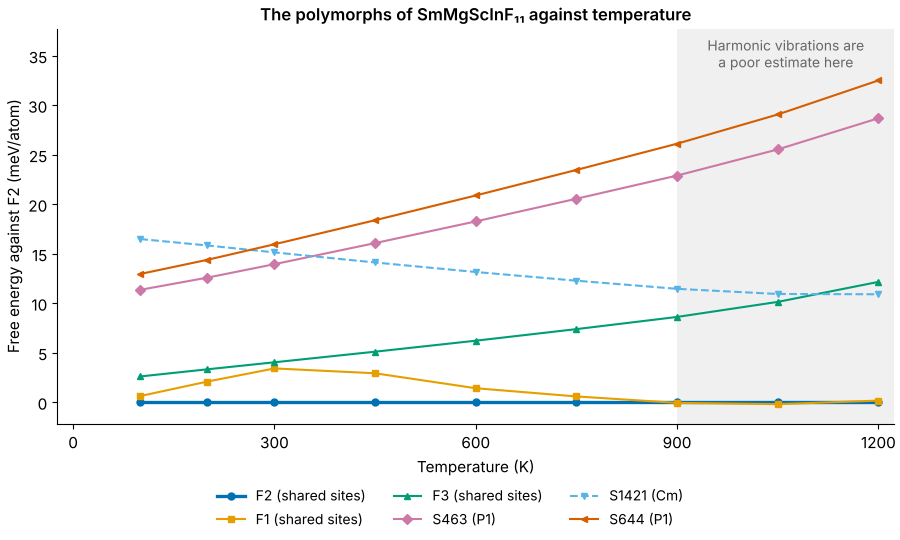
The free energies of the 6 polymorphs that come nearest to the lowest at some temperature up to 900 K, each with harmonic vibrations and any orderings of its own. The lowest is F2 from 100 to 750 K and F1 at 900 K. The next is F1 at 300 K, 3.4 meV/atom higher, and F2 at 900 K, 0.1 meV/atom higher. Dashed lines are rough: S1421 owes much to soft modes, where the harmonic estimate is poor.

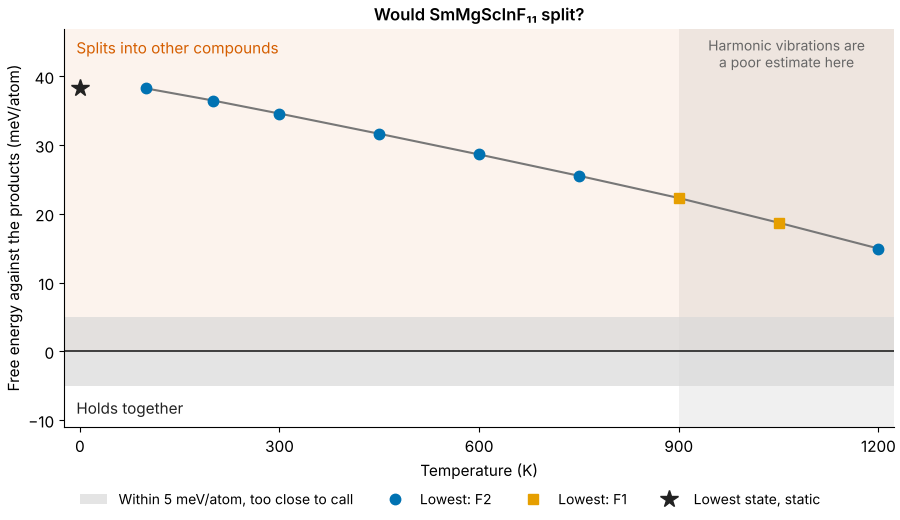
The free energy of the lowest polymorph against the lowest products at each temperature, in the learned potential with harmonic vibrations on both sides. It lies at +34.6 meV/atom at 300 K and +22.3 at 900 K. The products are InF3, MgF2, ScF3 and SmF3 at 300 K, and the same at 900 K. They form no solid solutions, and nothing is allowed to melt.
